# Inelastic neutron scattering: Hg3Bi5Cl28, polymorph S370

The nominal charges in Hg3Bi5Cl28 are Hg +1, Bi +5 and Cl -1.

The phonons here are calculated in the learned interatomic potential that was used for the structure search.

A neutron that creates a phonon loses that phonon's energy, so the scattering at each momentum transfer Q maps the spectrum. For one mode of angular frequency ω and eigenvector e, the strength is |Σ b·exp(−Q·U·Q/2)·(Q·e)/√m|²·(n + 1)·ħ/(2ω). Σ runs over the primitive cell's N atoms, b is the natural element's coherent scattering length in pymatgen's table, U the atom's mean square displacement, m its mass and n the mode's occupation. The dynamical matrix is taken at Q with the atoms' positions in its phases, so e already holds the phase factor through which the atoms interfere. S(Q, E) is the sum of the strengths in an energy bin, averaged over the directions of Q, and divided by N and by the bin's width. Modes under 0.1 THz are left out.

## Polymorph S370

The phonons are the learned potential's, from a supercell of 1620 atoms. In each of 40 shells of Q, 0.25 1/Å thick, 100 vectors were drawn at random. The table gives S(Q, E) in thousandths of fm² per meV and atom, averaged over ranges of Q in 1/Å. Empty rows are skipped. Below the optical modes the scattering comes from few of the vectors, and is the least sure. Warming fills the low modes, but its thermal factor also weakens every one-phonon line, so the warm spectrum can lie under the cold one at high energies.

| Energy (meV) | 20 K, Q 0 to 2 | 20 K, Q 2 to 4 | 20 K, Q 4 to 6 | 20 K, Q 6 to 8 | 20 K, Q 8 to 10 | 300 K, Q 2 to 10 |
| --- | --- | --- | --- | --- | --- | --- |
| 0.0 to 1.8 | 11.6 | 238.5 | 563.3 | 909.8 | 1205.7 | 1674.8 |
| 1.8 to 3.5 | 33.8 | 396.4 | 980.1 | 1607.0 | 2317.6 | 2017.9 |
| 3.5 to 5.3 | 32.0 | 325.0 | 773.6 | 1296.6 | 1826.9 | 1163.2 |
| 5.3 to 7.0 | 32.5 | 258.5 | 623.6 | 1053.6 | 1336.5 | 632.4 |
| 7.0 to 8.8 | 27.5 | 205.4 | 490.1 | 823.0 | 1097.3 | 424.7 |
| 8.8 to 10.5 | 22.2 | 177.1 | 417.0 | 686.2 | 933.4 | 322.3 |
| 10.5 to 12.3 | 23.6 | 171.8 | 411.3 | 694.3 | 930.0 | 277.7 |
| 12.3 to 14.1 | 17.4 | 129.7 | 311.2 | 508.3 | 707.9 | 198.1 |
| 14.1 to 15.8 | 15.8 | 107.5 | 256.8 | 433.2 | 586.5 | 158.6 |
| 15.8 to 17.6 | 14.9 | 89.9 | 212.7 | 379.7 | 508.7 | 126.2 |
| 17.6 to 19.3 | 9.4 | 60.5 | 152.9 | 248.8 | 357.3 | 88.2 |
| 19.3 to 21.1 | 6.2 | 37.5 | 93.8 | 166.1 | 224.2 | 53.3 |
| 21.1 to 22.8 | 3.7 | 22.0 | 52.8 | 96.1 | 127.4 | 31.3 |
| 22.8 to 24.6 | 1.4 | 10.2 | 23.9 | 39.9 | 54.2 | 13.5 |
| 24.6 to 26.4 | 3.1 | 18.4 | 46.8 | 86.6 | 118.0 | 25.1 |
| 26.4 to 28.1 | 4.2 | 25.8 | 66.1 | 112.2 | 157.3 | 35.4 |
| 28.1 to 29.9 | 2.7 | 15.8 | 40.3 | 71.0 | 98.5 | 20.9 |
| 29.9 to 31.6 | 1.5 | 6.2 | 16.0 | 29.3 | 38.9 | 7.6 |
| 31.6 to 33.4 | 3.9 | 21.8 | 57.3 | 103.4 | 141.1 | 26.3 |
| 33.4 to 35.1 | 2.3 | 13.6 | 33.7 | 58.3 | 83.7 | 15.0 |
| 35.1 to 36.9 | 1.1 | 6.4 | 17.2 | 31.2 | 43.2 | 7.6 |
| 36.9 to 38.6 | 2.3 | 12.3 | 30.5 | 56.3 | 73.5 | 11.3 |
| 38.6 to 40.4 | 3.1 | 14.4 | 41.2 | 71.7 | 103.1 | 17.0 |
| 40.4 to 42.2 | 1.9 | 10.4 | 28.1 | 49.7 | 70.8 | 10.7 |
| 43.9 to 45.7 | 1.0 | 3.9 | 13.1 | 21.3 | 27.8 | 3.3 |
| 45.7 to 47.4 | 1.0 | 3.9 | 11.4 | 19.9 | 26.0 | 4.3 |
| 65.0 to 66.8 | 0.8 | 3.4 | 9.8 | 12.7 | 21.8 | 2.1 |
| 66.8 to 68.5 | 1.6 | 7.0 | 20.1 | 27.6 | 39.8 | 3.9 |

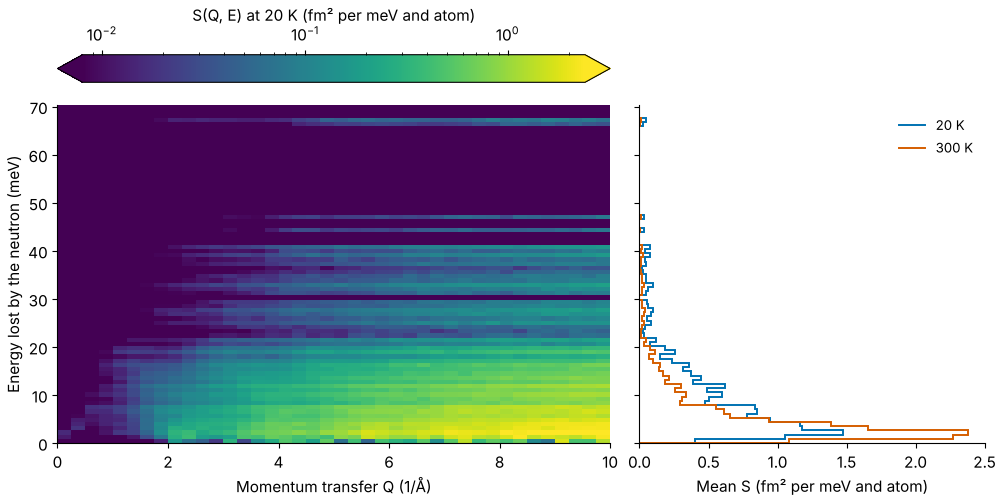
The coherent one-phonon scattering by a powder of S370 at 20 K (left, on a logarithmic scale), and its mean over Q from 2 to 10 1/Å at two temperatures (right). The speckle comes from sampling 100 vectors in each shell of Q.

These are the peaks of the mean spectrum at 20 K. A peak is a bin, 0.88 meV wide, that stands over three combined standard errors above the dip between it and any higher one. The search starts after the first bin that lies wholly above 0.1 THz, and at most the ten highest are listed.

| Energy (meV) | THz | S (fm² per meV and atom) | Standard error of S over ten batches of directions |
| --- | --- | --- | --- |
| 2.2 | 0.53 | 1.4712 | ±0.0207 |
| 6.6 | 1.59 | 0.8547 | ±0.0076 |
| 10.1 | 2.44 | 0.6005 | ±0.0051 |
| 11.9 | 2.87 | 0.6169 | ±0.0069 |
| 13.6 | 3.29 | 0.4442 | ±0.0043 |
| 16.2 | 3.93 | 0.3592 | ±0.0038 |
| 18.9 | 4.57 | 0.2603 | ±0.0035 |
| 21.5 | 5.20 | 0.1169 | ±0.0022 |
| 27.7 | 6.69 | 0.0967 | ±0.0022 |
| 32.9 | 7.96 | 0.0979 | ±0.0016 |

## Limits

As a test, six supercells were drawn from the harmonic phonons' own distribution of displacements, with zero-point motion. This is the rms force that the harmonic constants miss in them, as a share of the whole, at the first of 100, 300 and 600 K where it passes 40%. The test's supercell is smaller than the phonons', and has harmonic constants of its own. A large share need not shift an element's mean frequency much.

| T (K) | All atoms of S370 | Cl | Hg | Bi |
| --- | --- | --- | --- | --- |
| 300 | 57% | 61% | 42% | 43% |

The bars cover the sampling alone. Incoherent scattering, absorption, scattering by several phonons and the modes' widths are left out, as is which Q and E an instrument can reach. With the force constants interpolated between the supercell's own wave vectors, S370 has imaginary modes down to 0.18i THz, which are left out of any sum that meets them. At q = (1/5, 1/10, 1/10) in the conventional cell's reciprocal axes, interpolation gives 0.18i THz, and a supercell that holds that wave vector gives 0.17 THz. So that mode is an artefact of the interpolation. In S370 57% of the rms force at 300 K isn't harmonic, so its values at that temperature and above are rough. No separate long-range electric term is added to the phonons, so the splitting of longitudinal from transverse optical modes is missing at Γ and rough near it. Neutrons are strongly absorbed by natural Hg, and that absorption is left out. The potential has no spins, and magnetic scattering is left out.
